# Surface energies, cleavage and equilibrium shape: K2Ti3Al4SN8, polymorph F3

The nominal charges in K2Ti3Al4SN8 are K +1, Ti +4, Al +3, S -2 and N -3.

## Set-up

The slabs are cut from F3-1, the ordering of polymorph F3 that stands for the most weight at 300 K, 76%. Miller indices refer to the conventional P1 cell with a = 3.140, b = 5.267 and c = 29.989 Å, α = 91.2°, β = 93.0° and γ = 90.1°.

A face's energy γ is what it costs to make a unit of its area, found from a slab with two faces: γ = (E_slab − N e_crystal)/2A, where the slab has N atoms and A is the area of one side. It sets which faces a crystal shows, where it cleaves, and how much small particles or thin films pay for their surface.

The many faces and cuts are ranked first in PET-MAD, an open machine-learned potential trained on r²SCAN, with the D3 dispersion correction added. The faces tried are the lattice's densest planes and those whose planes of atoms lie furthest apart. Each is cut between every two planes of atoms, through a plane whose atoms can be shared between the two sides, and along the path that breaks the weakest bonds, which needn't be flat. Every slab has the crystal's own composition. The lowest cuts are relaxed with their middle held, first in their own symmetry and then after a random shake of 0.1 Å.

## The ranking in PET-MAD

| Face | Spacing of lattice planes (Å) | Widest empty space between planes of atoms (Å) | Faces of its kind, with their opposites |
| --- | --- | --- | --- |
| (001) | 29.94 | 2.65 | 2 |
| (010) | 5.27 | 0.69 | 2 |
| (0 1 −1) | 5.21 | 0.30 | 2 |
| (011) | 5.17 | 0.44 | 2 |
| (0 1 −2) | 5.00 | 0.52 | 2 |
| (012) | 4.93 | 0.58 | 2 |
| (0 1 −3) | 4.70 | 0.58 | 2 |
| (013) | 4.62 | 0.37 | 2 |
| (0 1 −4) | 4.35 | 0.49 | 2 |
| (014) | 4.26 | 0.41 | 2 |
| (2 0 −1) | 1.57 | 1.52 | 2 |
| (1 −3 0) | 1.53 | 0.76 | 2 |
| (1 3 −1) | 1.53 | 0.76 | 2 |
| (110) | 2.69 | 0.73 | 2 |

(2 0 −1), (1 −3 0) and (1 3 −1) gave no usable slab, being too large or rejected as below.

For the cuts that were relaxed the program returned the following, with energies in J/m². Each relaxation has at most 90 steps, and a shake is kept only if it gains over 0.02 J/m² and 4%. A result is rejected if an atom moves over 3 Å, atoms come too close, the slab swells by 2.4 Å or its surface energy falls below −0.03 J/m², which may also drop a real reconstruction. Broken bonds are counted for one surface cell, whose area is given. A bond's cutoff is put in the widest gap among that pair's distances in the crystal, between 1.15 and 1.4 times the shortest, which gives 3.48 Å for K–N, 2.37 Å for Al–N, 2.45 Å for Ti–N, 2.94 Å for Al–S, 3.82 Å for K–S, 2.94 Å for Ti–S and 3.87 Å for Ti–Ti.

| Face | Atoms | Area (Å²) | Like sides | Broken bonds | Largest move (Å) | As cut | Relaxed | Shaken |
| --- | --- | --- | --- | --- | --- | --- | --- | --- |
| (001) | 72 | 33.1 | no | 3 K–N, 2 K–S | 0.19 | 0.540 | 0.504 | 0.504 |
| (001) | 72 | 33.1 | no | 3 K–N, 2 K–S | 0.23 | 0.571 | 0.527 | 0.527 |
| (001) | 36 | 16.5 | no | 2 K–S | 0.26 | 0.580 | 0.539 | 0.539 |
| (001) | 72 | 33.1 | no | 3 K–N, 2 K–S | 0.17 | 0.617 | 0.580 | 0.580 |
| (010) | 144 | 188.1 | no | 10 Ti–N, 8 K–S, 5 K–N, 10 Al–N, 10 Ti–Ti | 0.97 | 2.449 | 1.754 | 1.754 |
| (110) | 144 | 184.0 | no | 8 Al–N, 14 Ti–Ti, 10 Ti–N, 5 K–N, 6 K–S | 2.80 | 2.386 | 1.872 (cut to 40 steps, as more were rejected) | rejected |
| (011) | 72 | 95.8 | no | 5 Ti–N, 1 K–N, 4 K–S, 6 Ti–Ti, 4 Al–N | 0.55 | 2.327 | 1.875 | 1.875 |
| (010) | 72 | 94.0 | no | 5 Al–N, 4 K–S, 3 K–N, 5 Ti–N, 5 Ti–Ti | 1.32 | 2.570 | 1.935 | 1.935 |
| (110) | 144 | 184.0 | no | 8 Al–N, 14 Ti–Ti, 10 Ti–N, 4 K–N, 8 K–S | 2.48 | 2.340 | 1.956 | 1.956 |
| (011) | 72 | 95.8 | no | 6 Ti–Ti, 6 Ti–N, 4 Al–N, 3 K–N, 4 K–S | 2.27 | 2.793 | 2.004 | 2.004 |
| (012) | 72 | 100.4 | no | 6 K–S, 1 K–N, 4 Al–N, 5 Ti–N, 6 Ti–Ti | 0.47 | 2.332 | 2.042 | 2.043 |
| (011) | 72 | 95.8 | no | 5 Ti–N, 3 K–N, 5 Al–N, 5 Ti–Ti, 4 K–S | 0.42 | 2.698 | 2.056 | 2.056 |
| (010) | 72 | 94.0 | no | 6 Ti–N, 1 K–N, 6 Ti–Ti, 4 K–S, 3 Al–N | 0.58 | 2.511 | 2.077 | 2.077 |
| (110) | 144 | 184.0 | no | 6 K–N, 6 K–S, 8 Al–N, 12 Ti–N, 12 Ti–Ti | 1.41 | 2.827 | 2.077 (cut to 15 steps, as more were rejected) | rejected |
| (010) | 72 | 94.0 | no | 4 K–S, 3 K–N, 5 Al–N, 8 Ti–Ti, 6 Ti–N | 0.50 | 2.762 | 2.084 | 2.084 |
| (014) | 108 | 116.2 | no | 8 Al–N, 6 K–S, 4 Ti–N, 4 K–N, 6 Ti–Ti | 1.72 | 2.646 | 2.093 | 2.093 |
| (013) | 144 | 214.6 | no | 8 K–S, 13 K–N, 14 Al–N, 8 Ti–N, 12 Ti–Ti | 1.20 | 2.737 | 2.126 (cut to 40 steps, as more were rejected) | rejected |
| (0 1 −1) | 72 | 95.1 | no | 8 Ti–Ti, 6 Ti–N, 3 K–N, 6 K–S, 5 Al–N | 1.37 | 2.856 | 2.126 | 2.126 |
| (014) | 108 | 116.2 | no | 8 Al–N, 6 K–S, 4 Ti–N, 4 K–N, 6 Ti–Ti | 1.37 | 2.667 | 2.142 | 2.142 |
| (0 1 −1) | 144 | 190.3 | no | 10 Ti–N, 8 K–N, 8 K–S, 12 Al–N, 10 Ti–Ti | 1.82 | 2.934 | 2.148 | 2.146 |
| (011) | 144 | 191.7 | no | 13 Ti–Ti, 11 Ti–N, 11 Al–N, 7 K–N, 1 Al–S, 8 K–S | 2.92 | 2.915 | 2.170 (cut to 40 steps, as more were rejected) | rejected |
| (013) | 144 | 214.6 | no | 14 Al–N, 10 K–N, 8 Ti–N, 8 K–S, 12 Ti–Ti | 1.73 | 2.614 | 2.173 | 2.165 |
| (013) | 72 | 107.3 | no | 7 Al–N, 5 K–N, 4 Ti–N, 4 K–S, 6 Ti–Ti | 1.19 | 2.581 | 2.217 | 2.211 |
| (0 1 −1) | 72 | 95.1 | no | 3 K–N, 7 Ti–N, 5 Ti–Ti, 3 Al–N, 4 K–S | 1.43 | 2.971 | 2.232 | 2.232 |
| (012) | 72 | 100.4 | no | 4 Ti–N, 3 K–N, 6 Ti–Ti, 6 Al–N, 4 K–S | 0.99 | 2.755 | 2.232 | 2.232 |
| (011) | 144 | 191.7 | no | 10 Al–N, 12 Ti–Ti, 12 Ti–N, 6 K–N, 8 K–S | 2.64 | 3.013 | 2.254 (cut to 40 steps, as more were rejected) | rejected |
| (012) | 144 | 200.7 | no | 12 Ti–N, 6 K–N, 10 Al–N, 8 K–S, 12 Ti–Ti | 2.36 | 2.936 | 2.261 | 2.261 |
| (0 1 −1) | 144 | 190.3 | no | 12 Al–N, 10 Ti–N, 8 K–N, 8 K–S, 10 Ti–Ti | 1.31 | 2.914 | 2.275 (cut to 40 steps, as more were rejected) | rejected |
| (011) | 72 | 95.8 | no | 6 Ti–N, 4 K–N, 5 Al–N, 8 Ti–Ti, 4 K–S | 1.22 | 2.871 | 2.276 | 2.276 |
| (013) | 144 | 214.6 | no | 14 Al–N, 10 K–N, 8 Ti–N, 8 K–S, 12 Ti–Ti | 1.19 | 2.662 | 2.287 | 2.284 |
| (0 1 −2) | 144 | 198.0 | no | 15 Ti–Ti, 14 Ti–N, 10 Al–N, 6 K–N, 8 K–S | 1.97 | 3.038 | 2.348 | rejected |
| (012) | 72 | 100.4 | no | 6 Ti–N, 4 K–N, 5 Al–N, 6 K–S, 8 Ti–Ti | 0.66 | 2.804 | 2.365 | 2.365 |
| (012) | 72 | 100.4 | no | 5 Ti–N, 4 K–N, 6 Al–N, 4 K–S, 5 Ti–Ti | 1.10 | 3.045 | 2.389 | 2.389 |
| (0 1 −2) | 72 | 99.0 | no | 8 Ti–Ti, 7 Ti–N, 5 Al–N, 3 K–N, 4 K–S | 0.74 | 3.006 | 2.391 | 2.391 |
| (0 1 −1) | 72 | 95.1 | no | 5 Al–N, 1 Al–S, 4 K–S, 2 K–N, 5 Ti–N, 5 Ti–Ti | 0.41 | 2.828 | 2.415 | 2.415 |
| (0 1 −2) | 72 | 99.0 | no | 3 K–N, 8 K–S, 8 Ti–Ti, 6 Ti–N, 5 Al–N | 2.25 | 2.829 | 2.420 | 2.420 |
| (012) | 144 | 200.7 | no | 12 Ti–N, 6 K–N, 10 Al–N, 8 K–S, 12 Ti–Ti | 1.83 | 2.982 | 2.422 | 2.422 |
| (0 1 −1) | 72 | 95.1 | no | 5 Al–N, 1 Al–S, 4 K–S, 2 K–N, 5 Ti–N, 5 Ti–Ti | 1.46 | 2.843 | 2.454 | 2.454 |
| (0 1 −2) | 72 | 99.0 | no | 5 Ti–N, 2 K–N, 6 K–S, 5 Ti–Ti, 5 Al–N, 1 Al–S | 0.59 | 2.844 | 2.475 | 2.475 |
| (0 1 −2) | 72 | 99.0 | no | 5 Ti–N, 2 K–N, 6 K–S, 5 Ti–Ti, 5 Al–N, 1 Al–S | 1.47 | 2.857 | 2.538 | 2.538 |
| (0 1 −4) | 108 | 113.8 | no | 8 Al–N, 8 Ti–Ti, 7 Ti–N, 2 K–N, 6 K–S | 0.95 | 3.347 | 2.588 | 2.564 |
| (0 1 −3) | 72 | 105.4 | no | 7 Al–N, 5 Ti–N, 2 K–N, 1 Al–S, 6 K–S, 5 Ti–Ti | 1.45 | 3.251 | 2.606 | 2.606 |
| (0 1 −3) | 72 | 105.4 | no | 6 Al–N, 6 K–S, 8 Ti–Ti, 7 Ti–N, 1 Ti–S, 1 K–N | 0.89 | 3.398 | 2.624 | 2.624 |
| (0 1 −4) | 108 | 113.8 | no | 9 Al–N, 1 Al–S, 5 Ti–N, 2 K–N, 6 K–S, 5 Ti–Ti | 1.61 | 3.353 | 2.786 | 2.786 |
| (0 1 −3) | 144 | 210.7 | no | 14 Al–N, 11 K–N, 13 Ti–N, 15 Ti–Ti, 8 K–S | 1.49 | 3.337 | 2.798 (cut to 40 steps, as more were rejected) | rejected |
| (0 1 −3) | 72 | 105.4 | no | 5 Ti–N, 2 K–N, 7 Al–N, 1 Al–S, 6 K–S, 5 Ti–Ti | 1.47 | 3.382 | 2.863 | 2.863 |

A face's best cut is its lowest, though a tie within 5% goes to one with like sides, and then to the one with fewest atoms. The whole ranking took 14 minutes on a machine with 16 CPU cores.

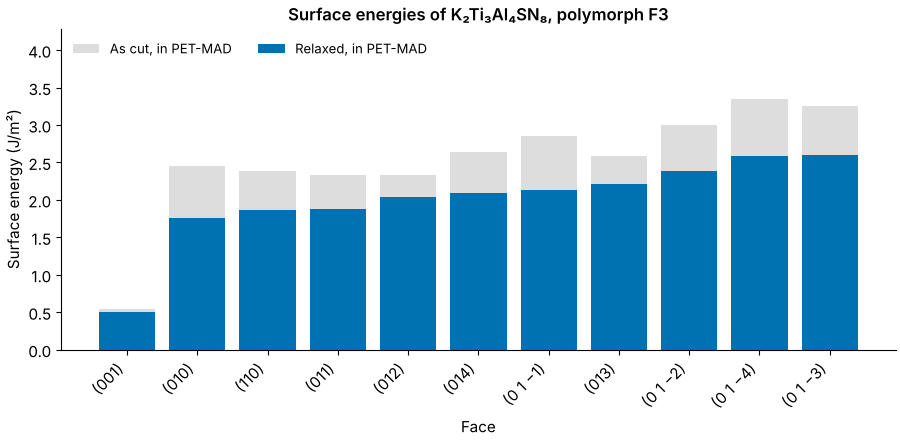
The energy of each face's best cut, before and after relaxing in PET-MAD.

## The equilibrium shape

By Wulff's construction, the shape of least surface energy for its volume has each face at a distance from the centre in proportion to its γ. A face whose plane lies outside the others' doesn't appear. Where a slab's sides differ, both get their mean energy.

| Face | γ (J/m²) | Share of the area |
| --- | --- | --- |
| (001) | 0.504 | 64% |
| (010) | 1.754 | 18% |
| (110) | 1.872 | 17% |
| (011) | 1.875 | none |
| (012) | 2.042 | none |
| (014) | 2.093 | none |
| (0 1 −1) | 2.126 | none |
| (013) | 2.217 | none |
| (0 1 −2) | 2.391 | none |
| (0 1 −4) | 2.588 | none |
| (0 1 −3) | 2.606 | none |

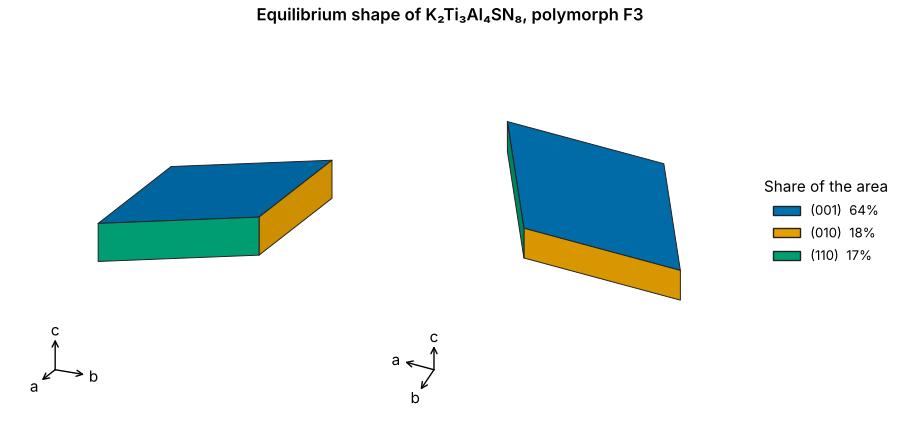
The equilibrium shape by Wulff's construction from PET-MAD's surface energies, seen from two directions. Faces that symmetry makes equal share a colour with their opposites, and the arrows are the cell's edges. It lacks (2 0 −1), (1 −3 0), (1 3 −1), which gave no usable slab.

The mean over the area is Σ share × γ = 0.972 J/m², and the faces' spread about it is 65% of that. With the distances in units of γ, the shape has an area of 47.72 and a volume of 15.46, so its shape factor A/V^(2/3) is 7.69, against (36π)^(1/3) = 4.84 for a sphere. The crystal has 13.76 Å³ an atom, so a particle whose volume is that of a cube of side L has a surface energy per atom of 60.66 meV/Å² × 7.69 × 13.76 Å³/L, which is 128 meV for 5 nm, 32 meV for 20 nm and 6 meV for 100 nm.

## The slabs' thickness

Low cuts are relaxed again in PET-MAD, and then with more repeats and a deeper skin of free atoms. They aren't shaken, so they can lie above the ranking's values. It returned:

| Face | Atoms | Thickness (Å) | Energy (eV) | Crystal's energy per atom (eV) | γ (J/m²) |
| --- | --- | --- | --- | --- | --- |
| (001) | 72 | 29.94 | −581.8853 | −8.110676 | 0.5045 |
| (001) | 144 | 59.88 | −1165.8585 | −8.110676 | 0.5034 |

## Result

No slab of F3-1 was finished in DFT. In PET-MAD the lowest face is (001) at 0.50 J/m². Its cut breaks 3 K–N bonds and 2 K–S bonds in each surface cell. Making two such faces takes 2γ = 1.01 J/m², or 63 meV/Å². In PET-MAD the 11 faces run from 0.50 to 2.61 J/m².

By PET-MAD's energies the equilibrium crystal has the most area on (001) (64% of its area), (010) (18%) and (110) (17%), with a mean of 0.97 J/m².

## Limits

The faces are clean, in vacuum and at 0 K, and have the crystal's own composition. A rearrangement that one shake missed, a reconstruction in a larger cell, another termination or adsorbed molecules could lower them. F3-4, which stands for 24% of the weight at 300 K, has no slab in DFT. The shape lacks (2 0 −1), (1 −3 0) and (1 3 −1), which gave no usable slab and might take a share of it. In PET-MAD an atom moves over 2 Å on (110), which may be a reaction. DFT didn't check that, and the ranking depends on it. (001) has no DFT value, since its run didn't finish. PET-MAD's values have no error bar.

## Warnings and later runs

These are from the report's output for this calculation, and apply here too.

The shape counts only the ranked faces. At least one that is nearly equivalent to (110) wasn't ranked, and might take a sizeable share.
